# Thermoelectric transport: Cs15Na3Nb2V2AsPO24, polymorph F2

The bands are VASP's, in r²SCAN, with a Hubbard U where the polymorph has one.

The nominal charges in Cs15Na3Nb2V2AsPO24 are Cs +1, Na +1, Nb +5, V +5, As +5, P +5 and O -2.

## Thermoelectric transport in Cs15Na3Nb2V2AsPO24 (F2)

The values are those of one ordering, F2-1, which stands for 44% of the polymorph at 300 K. The other orderings are left out, and so is the scattering by disorder. The bands, and any rates of scattering, are those of the calculation of the carriers.

### From the bands alone

The Seebeck coefficient S is the mean entropy that a carrier takes with it, over its charge. It depends on how the time between collisions changes with energy, and not on its size, so with few carriers, all of one kind, the bands nearly settle it. Rigid bands are filled to each doping. Two simple models show how much it hangs on the scattering: one time for all carriers, and a rate in proportion to the density of states, as sound waves give. σ/τ is the conductivity for each second of that one time. A mean S is tr(σS)/tr σ, in which each direction counts by its conductivity, so off-diagonal terms can put it outside the three entries shown. The second model's rate can turn the sign of S, which is that model's doing and no prediction. Where heat excites about as many carriers as the doping gives, electrons and holes cancel in S, which then hangs on the gap and on the ratio of their times.

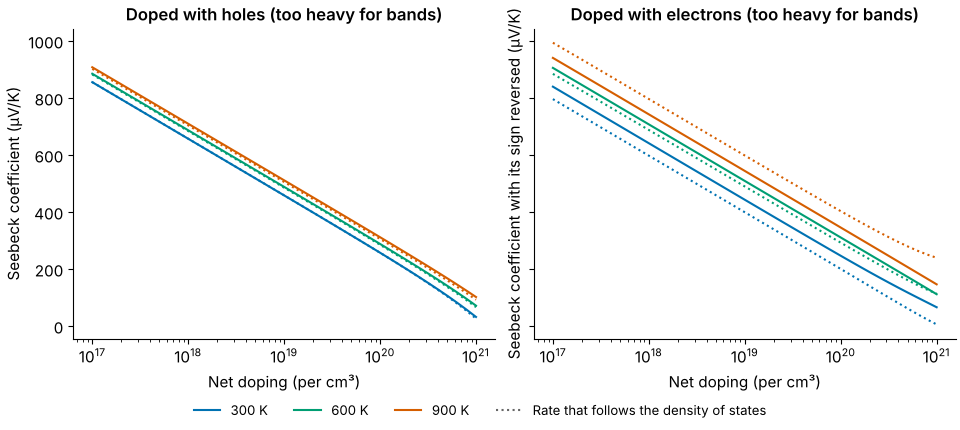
The Seebeck coefficient of Cs15Na3Nb2V2AsPO24 (F2) from its bands alone, for grains side by side. Solid lines give every carrier the same time between collisions, and dotted ones a rate of scattering in proportion to the density of states. Where the carriers are too heavy for bands, the values are only formal.

With holes, which are too heavy for band transport, so that these are formal values, BoltzTraP2's sums give the following, with S in μV/K:

| T (K) | Net doping per cm³ | Fermi level into the band (eV) | S xx | S yy | S zz | Mean S | Mean S in the second model | σ/τ (S/(m s)) |
| --- | --- | --- | --- | --- | --- | --- | --- | --- |
| 300 | 10¹⁷ | −0.229 | +860 | +856 | +901 | +855 | +856 | 1.77×10¹⁴ |
| 300 | 3×10¹⁷ | −0.200 | +765 | +761 | +806 | +761 | +761 | 5.30×10¹⁴ |
| 300 | 10¹⁸ | −0.169 | +662 | +657 | +702 | +657 | +657 | 1.77×10¹⁵ |
| 300 | 3×10¹⁸ | −0.141 | +567 | +562 | +608 | +562 | +562 | 5.29×10¹⁵ |
| 300 | 10¹⁹ | −0.110 | +463 | +458 | +504 | +458 | +458 | 1.76×10¹⁶ |
| 300 | 3×10¹⁹ | −0.081 | +369 | +363 | +410 | +363 | +363 | 5.23×10¹⁶ |
| 300 | 10²⁰ | −0.048 | +266 | +257 | +307 | +257 | +257 | 1.68×10¹⁷ |
| 300 | 3×10²⁰ | −0.016 | +174 | +156 | +213 | +157 | +156 | 4.54×10¹⁷ |
| 300 | 10²¹ | +0.028 | +82 | +31 | +103 | +32 | +26 | 9.62×10¹⁷ |
| 600 | 10¹⁷ | −0.496 | +930 | +884 | +1016 | +885 | +882 | 7.56×10¹³ |
| 600 | 3×10¹⁷ | −0.440 | +836 | +789 | +950 | +790 | +788 | 2.27×10¹⁴ |
| 600 | 10¹⁸ | −0.377 | +732 | +685 | +853 | +687 | +684 | 7.55×10¹⁴ |
| 600 | 3×10¹⁸ | −0.321 | +638 | +591 | +761 | +592 | +589 | 2.26×10¹⁵ |
| 600 | 10¹⁹ | −0.258 | +534 | +487 | +660 | +488 | +485 | 7.52×10¹⁵ |
| 600 | 3×10¹⁹ | −0.201 | +440 | +392 | +566 | +393 | +390 | 2.24×10¹⁶ |
| 600 | 10²⁰ | −0.138 | +336 | +287 | +466 | +288 | +285 | 7.24×10¹⁶ |
| 600 | 3×10²⁰ | −0.078 | +243 | +188 | +379 | +189 | +186 | 1.99×10¹⁷ |
| 600 | 10²¹ | −0.003 | +144 | +69 | +311 | +71 | +66 | 4.75×10¹⁷ |
| 900 | 10¹⁷ | −0.775 | +996 | +904 | +1264 | +908 | +902 | 4.33×10¹³ |
| 900 | 3×10¹⁷ | −0.690 | +902 | +809 | +1180 | +813 | +808 | 1.30×10¹⁴ |
| 900 | 10¹⁸ | −0.597 | +799 | +705 | +1079 | +710 | +704 | 4.33×10¹⁴ |
| 900 | 3×10¹⁸ | −0.511 | +706 | +611 | +984 | +615 | +609 | 1.30×10¹⁵ |
| 900 | 10¹⁹ | −0.418 | +603 | +507 | +881 | +511 | +505 | 4.31×10¹⁵ |
| 900 | 3×10¹⁹ | −0.332 | +508 | +412 | +787 | +416 | +410 | 1.28×10¹⁶ |
| 900 | 10²⁰ | −0.238 | +405 | +307 | +684 | +312 | +305 | 4.18×10¹⁶ |
| 900 | 3×10²⁰ | −0.149 | +314 | +209 | +592 | +214 | +208 | 1.17×10¹⁷ |
| 900 | 10²¹ | −0.042 | +221 | +94 | +497 | +102 | +92 | 2.99×10¹⁷ |

With four different tenths of the k-points left out of the fit, the mean S at 300 K and 10¹⁹ holes per cm³ is +458.3, +458.3, +458.3 and +458.4.

With electrons, which are too heavy for band transport, so that these are formal values, BoltzTraP2's sums give the following, with S in μV/K:

| T (K) | Net doping per cm³ | Fermi level into the band (eV) | S xx | S yy | S zz | Mean S | Mean S in the second model | σ/τ (S/(m s)) |
| --- | --- | --- | --- | --- | --- | --- | --- | --- |
| 300 | 10¹⁷ | −0.204 | −843 | −838 | −780 | −840 | −796 | 4.84×10¹⁴ |
| 300 | 3×10¹⁷ | −0.175 | −749 | −744 | −685 | −745 | −701 | 1.45×10¹⁵ |
| 300 | 10¹⁸ | −0.144 | −645 | −640 | −582 | −641 | −598 | 4.84×10¹⁵ |
| 300 | 3×10¹⁸ | −0.116 | −550 | −545 | −487 | −547 | −503 | 1.45×10¹⁶ |
| 300 | 10¹⁹ | −0.084 | −447 | −442 | −384 | −443 | −399 | 4.81×10¹⁶ |
| 300 | 3×10¹⁹ | −0.055 | −352 | −347 | −291 | −349 | −304 | 1.43×10¹⁷ |
| 300 | 10²⁰ | −0.022 | −250 | −245 | −192 | −247 | −200 | 4.57×10¹⁷ |
| 300 | 3×10²⁰ | +0.013 | −161 | −155 | −113 | −157 | −105 | 1.22×10¹⁸ |
| 300 | 10²¹ | +0.060 | −70 | −63 | −43 | −66 | −6 | 2.76×10¹⁸ |
| 600 | 10¹⁷ | −0.471 | −906 | −905 | −1008 | −906 | −885 | 2.21×10¹⁴ |
| 600 | 3×10¹⁷ | −0.414 | −812 | −811 | −920 | −811 | −791 | 6.63×10¹⁴ |
| 600 | 10¹⁸ | −0.352 | −708 | −707 | −818 | −707 | −688 | 2.21×10¹⁵ |
| 600 | 3×10¹⁸ | −0.295 | −614 | −613 | −724 | −613 | −593 | 6.63×10¹⁵ |
| 600 | 10¹⁹ | −0.233 | −510 | −509 | −622 | −509 | −490 | 2.20×10¹⁶ |
| 600 | 3×10¹⁹ | −0.176 | −415 | −414 | −529 | −414 | −395 | 6.56×10¹⁶ |
| 600 | 10²⁰ | −0.112 | −311 | −311 | −433 | −311 | −293 | 2.13×10¹⁷ |
| 600 | 3×10²⁰ | −0.052 | −216 | −216 | −360 | −216 | −201 | 5.92×10¹⁷ |
| 600 | 10²¹ | +0.021 | −111 | −113 | −324 | −112 | −113 | 1.54×10¹⁸ |
| 900 | 10¹⁷ | −0.754 | −938 | −941 | −1196 | −941 | −994 | 1.35×10¹⁴ |
| 900 | 3×10¹⁷ | −0.669 | −844 | −846 | −1103 | −846 | −900 | 4.05×10¹⁴ |
| 900 | 10¹⁸ | −0.575 | −740 | −743 | −1000 | −743 | −796 | 1.35×10¹⁵ |
| 900 | 3×10¹⁸ | −0.490 | −646 | −648 | −906 | −648 | −702 | 4.04×10¹⁵ |
| 900 | 10¹⁹ | −0.397 | −542 | −544 | −802 | −544 | −598 | 1.35×10¹⁶ |
| 900 | 3×10¹⁹ | −0.311 | −447 | −450 | −708 | −449 | −504 | 4.01×10¹⁶ |
| 900 | 10²⁰ | −0.217 | −343 | −346 | −606 | −346 | −403 | 1.31×10¹⁷ |
| 900 | 3×10²⁰ | −0.128 | −248 | −251 | −517 | −251 | −316 | 3.74×10¹⁷ |
| 900 | 10²¹ | −0.024 | −142 | −147 | −424 | −146 | −239 | 1.04×10¹⁸ |

With four different tenths of the k-points left out of the fit, the mean S at 300 K and 10¹⁹ electrons per cm³ is −443.0, −442.8, −442.9 and −442.9.

### Limits

The error bar on a Seebeck coefficient from the bands alone is its largest change when a tenth of the k-points is left out of the fit. That covers the sampling alone, and not the functional or the model. No power factor is given for holes. The holes' conductivity mass is over 3 electron masses, so they would go only about an atomic spacing between collisions, and band transport doesn't describe them. No power factor is given for electrons. The electrons' conductivity mass is over 3 electron masses, so they would go only about an atomic spacing between collisions, and band transport doesn't describe them. The holes are so heavy that they may hop, and the Seebeck coefficient of a band then doesn't apply. The electrons are so heavy that they may hop, and the Seebeck coefficient of a band then doesn't apply. The bands are taken as rigid, and as they are at 0 K. Whether the crystal can be doped so far, or survives these temperatures, isn't decided here.
